# The statistical mechanics of BaTi12Zn4

BaTi12Zn4 is treated as an alloy, with no charges. This works out the orderings within each of its polymorphs, which polymorph is lowest at each temperature, and whether it would split into other compounds. These energies come from a learned interatomic potential, not from DFT, and are for static structures at zero pressure. Heights are in meV per atom above the lowest state that the search found. A structure is given by its space group, its conventional cell in Å and degrees, and one atom of each site, with its Wyckoff position and fractional coordinates. Wave vectors and meshes refer to the primitive cell that was calculated, which isn't always the one printed. An atom's neighbours are those within 1.2 times the distance of its nearest, with each distance scaled by the two atoms' covalent radii, and any within the sum of those radii.

## Exchanges

The energy in eV to exchange two atoms and relax, from the cheapest to the dearest exchange tried:
In S4, in a cell of 34 atoms: Ti with Zn, 0.23 to 1.58; Ti with Ba, 2.30 to 3.93; Zn with Ba, 0.49 to 2.18.
In S18, in a cell of 34 atoms: Ti with Zn, 0.00 to 1.64; Ti with Ba, 1.66 to 3.70; Zn with Ba, 0.48 to 2.98.
In S37, in a cell of 34 atoms: Ti with Zn, 0.00 to 0.74; Ti with Ba, 1.89 to 3.76; Zn with Ba, 0.26 to 2.94.
In S40, in a cell of 34 atoms: Ti with Zn, 0.36 to 1.60; Ti with Ba, 2.00 to 3.56; Zn with Ba, 0.47 to 2.97.
In S112, in a cell of 34 atoms: Ti with Zn, 0.25 to 2.29; Ti with Ba, 0.91 to 3.87; Zn with Ba, -0.47 to 1.70.
In S118, in a cell of 34 atoms: Ti with Zn, 0.37 to 2.28; Ti with Ba, 2.52 to 3.67; Zn with Ba, 0.09 to 1.73.
In S127, in a cell of 34 atoms: Ti with Zn, -0.07 to 1.65; Ti with Ba, 1.51 to 3.55; Zn with Ba, 0.43 to 2.94.

## Framework F1

Framework F1 was taken from state S4. In its cell of 34 atoms, Ti and Zn share sites, which gives 10518300 arrangements. With the shared sites taken as alike it has space group I4/mmm, and 16 symmetry operations map the cell on itself. 2971 distinct ones were relaxed. A lattice cluster expansion proposed most of them, by importance sampling, but every energy is the potential's own.

At 300 K, kT = 0.02585 eV. For F1, the 10 largest terms g exp(−ΔE/kT), with ΔE in eV for the cell of 34 atoms above its lowest ordering, and g the number of arrangements that an ordering stands for:
2 × exp(−0.0000/0.02585) = 2
1.821 × exp(−0.0165/0.02585) = 0.9622
2 × exp(−0.0218/0.02585) = 0.8597
2 × exp(−0.0325/0.02585) = 0.5696
2 × exp(−0.0349/0.02585) = 0.5188
2 × exp(−0.0374/0.02585) = 0.4707
2 × exp(−0.0407/0.02585) = 0.4149
1 × exp(−0.0269/0.02585) = 0.3538
2 × exp(−0.0484/0.02585) = 0.3078
2 × exp(−0.0491/0.02585) = 0.299
The other 2961 orderings add 1.022.
Z = 7.778, so F = −kT ln Z = -0.0530 eV for the cell, or -1.56 meV/atom. The mean ΔE is 0.0323 eV, so S = ln Z + ⟨ΔE⟩/kT = 2.051 + 1.251 = 3.303 k for the cell, against ln 10518300 = 16.169 k for a random arrangement.

At 900 K, kT = 0.07756 eV. For F1, the 10 largest terms g exp(−ΔE/kT), with ΔE in eV for the cell of 34 atoms above its lowest ordering, and g the number of arrangements that an ordering stands for:
2 × exp(−0.0000/0.07756) = 2
62.98 × exp(−0.2797/0.07756) = 1.71
45.86 × exp(−0.2561/0.07756) = 1.688
2 × exp(−0.0218/0.07756) = 1.509
1.821 × exp(−0.0165/0.07756) = 1.472
2 × exp(−0.0325/0.07756) = 1.316
2 × exp(−0.0349/0.07756) = 1.276
2 × exp(−0.0374/0.07756) = 1.235
2 × exp(−0.0407/0.07756) = 1.184
2.636 × exp(−0.0663/0.07756) = 1.122
The other 2961 orderings add 70.66.
Z = 85.17, so F = −kT ln Z = -0.3447 eV for the cell, or -10.14 meV/atom. The mean ΔE is 0.2844 eV, so S = ln Z + ⟨ΔE⟩/kT = 4.445 + 3.667 = 8.112 k for the cell, against ln 10518300 = 16.169 k for a random arrangement.

For F1 against temperature: the mean energy and the free energy of the arrangements (meV/atom above the lowest state, without vibrations), their entropy and heat capacity (k per atom), the lowest ordering's share, and the Warren–Cowley parameters of nearest shared sites (Ti-Zn), which are negative where unlike neighbours are commoner than by chance. Where the atoms' sizes differ much, that shell can miss the longer bonds, and since the parameters are normalised by the overall composition they can then pass their usual bounds. An ordering's symmetry copies count as arrangements here. A random arrangement's entropy is 0.476 k per atom.
100 K: E +0.2, F -0.2, S 0.047, C 0.046, lowest 76%, α 0.17; 10% rests on samples worth 1 independent ones
200 K: E +0.6, F -0.8, S 0.078, C 0.041, lowest 41%, α 0.17; 16% rests on samples worth 1 independent ones
300 K: E +1.0, F -1.5, S 0.097, C 0.057, lowest 26%, α 0.16; 15% rests on samples worth 1 independent ones
450 K: E +2.0, F -3.0, S 0.129, C 0.102, lowest 14%, α 0.14; 15% rests on samples worth 3 independent ones
600 K: E +3.6, F -4.9, S 0.165, C 0.152, lowest 8.0%, α 0.12; 22% rests on samples worth 12 independent ones
750 K: E +5.9, F -7.3, S 0.203, C 0.188, lowest 4.3%, α 0.10; 36% rests on samples worth 46 independent ones
900 K: E +8.4, F -10.1, S 0.239, C 0.199, lowest 2.3%, α 0.09; 51% rests on samples worth 102 independent ones
1050 K: E +10.9, F -13.4, S 0.269, C 0.188, lowest 1.3%, α 0.07; 63% rests on samples worth 168 independent ones
1200 K: E +13.2, F -17.0, S 0.293, C 0.168, lowest 0.7%, α 0.06; 73% rests on samples worth 235 independent ones
1500 K: E +17.0, F -25.1, S 0.325, C 0.124, lowest 0.3%, α 0.05; 84% rests on samples worth 344 independent ones
1800 K: E +19.8, F -33.7, S 0.345, C 0.093, lowest 0.1%, α 0.04; 90% rests on samples worth 405 independent ones

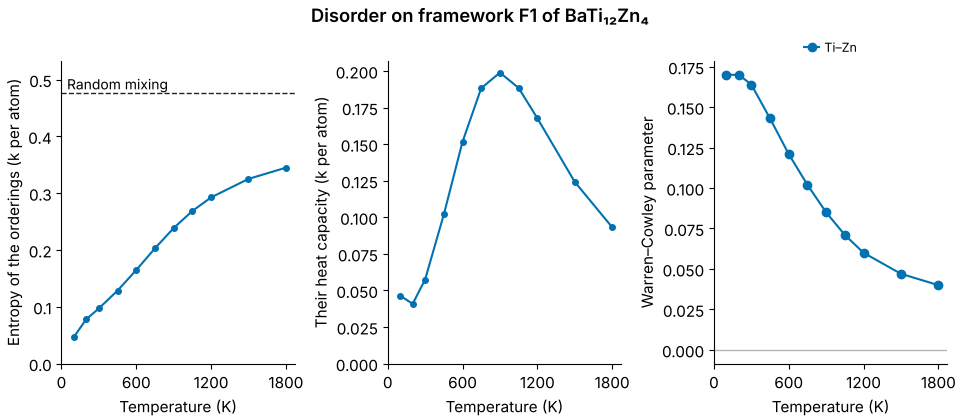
The orderings of framework F1 in equilibrium, without vibrations. Their entropy is 0.097 k per atom at 300 K and 0.239 at 900 K, against 0.476 for random mixing. A negative Warren–Cowley parameter means that unlike neighbours are commoner than by chance.

The lowest ordering of F1:
Cm; a 5.906, b 5.906, c 37.325, α 90.0, β 94.5, γ 90.0
Ba 2a 0.279 0.500 0.553
Ba 2a 0.730 0.500 0.459
Ti 2a 0.609 0.500 0.217
Ti 4b 0.778 0.250 0.054
Ti 2a 0.501 0.500 0.998
Ti 4b 0.175 0.750 0.847
Ti 2a 0.400 0.500 0.795
Ti 4b 0.075 0.750 0.646
Ti 2a 0.658 0.500 0.315
Ti 4b 0.833 0.250 0.163
Ti 2a 0.555 0.500 0.108
Ti 4b 0.224 0.750 0.945
Ti 2a 0.351 0.500 0.698
Ti 4b 0.934 0.250 0.366
Ti 2a 0.109 0.500 0.217
Ti 2a 0.001 0.500 0.998
Ti 2a 0.900 0.500 0.795
Ti 2a 0.158 0.500 0.314
Ti 2a 0.055 0.500 0.108
Ti 2a 0.851 0.500 0.698
Zn 4b 0.883 0.250 0.265
Zn 4b 0.125 0.750 0.747
Zn 2a 0.450 0.500 0.896
Zn 2a 0.800 0.500 0.596
Zn 2a 0.950 0.500 0.896
Zn 2a 0.209 0.500 0.416
Ba has 16 neighbours at 3.36–4.59 Å; Ti has 10 or 12 neighbours at 2.76–2.95 Å; Zn has 8 neighbours at 2.76–3.36 Å (uncounted ones from 2.95, among them Zn).
Volume 19.09 Å³/atom. Energy 0.0 meV/atom.

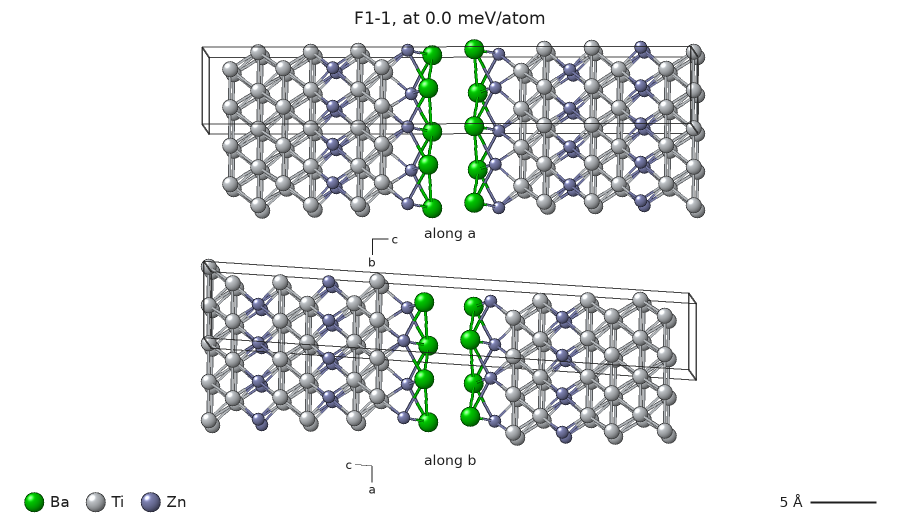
F1-1, at 0.0 meV/atom, seen along a (above) and along b (below), with its conventional cell outlined.

The special quasirandom structure of F1, relaxed:
Cm; a 78.636, b 4.016, c 4.057, α 90.0, β 92.9, γ 90.0
Ba 2a 0.775 0.000 0.774
Ba 2a 0.732 0.500 0.228
Ti 2a 0.610 0.500 0.105
Ti 2a 0.529 0.500 0.525
Ti 2a 0.503 0.500 0.999
Ti 2a 0.899 0.000 0.898
Ti 2a 0.822 0.000 0.321
Ti 2a 0.659 0.500 0.154
Ti 2a 0.583 0.500 0.579
Ti 2a 0.556 0.500 0.052
Ti 2a 0.977 0.000 0.474
Ti 2a 0.874 0.000 0.373
Ti 2a 0.848 0.000 0.847
Ti 2a 0.685 0.500 0.680
Ti 2a 0.609 0.000 0.605
Ti 2a 0.529 0.000 0.025
Ti 2a 0.925 0.500 0.923
Ti 2a 0.822 0.500 0.821
Ti 2a 0.659 0.000 0.654
Ti 2a 0.583 0.000 0.079
Ti 2a 0.556 0.000 0.552
Ti 2a 0.976 0.500 0.973
Ti 2a 0.950 0.500 0.448
Ti 2a 0.847 0.500 0.346
Ti 2a 0.709 0.000 0.705
Ti 2a 0.685 0.000 0.180
Zn 2a 0.924 0.000 0.422
Zn 2a 0.634 0.500 0.629
Zn 2a 0.951 0.000 0.948
Zn 2a 0.503 0.000 0.500
Zn 2a 0.900 0.500 0.398
Zn 2a 0.797 0.500 0.296
Zn 2a 0.634 0.000 0.129
Zn 2a 0.874 0.500 0.873
Ba has 12 or 16 neighbours at 3.33–4.45 Å (uncounted ones from 4.21); Ti has 8 to 12 neighbours at 2.78–3.36 Å; Zn has 8 or 12 neighbours at 2.78–3.33 Å.
Volume 18.82 Å³/atom. Energy +78.3 meV/atom.

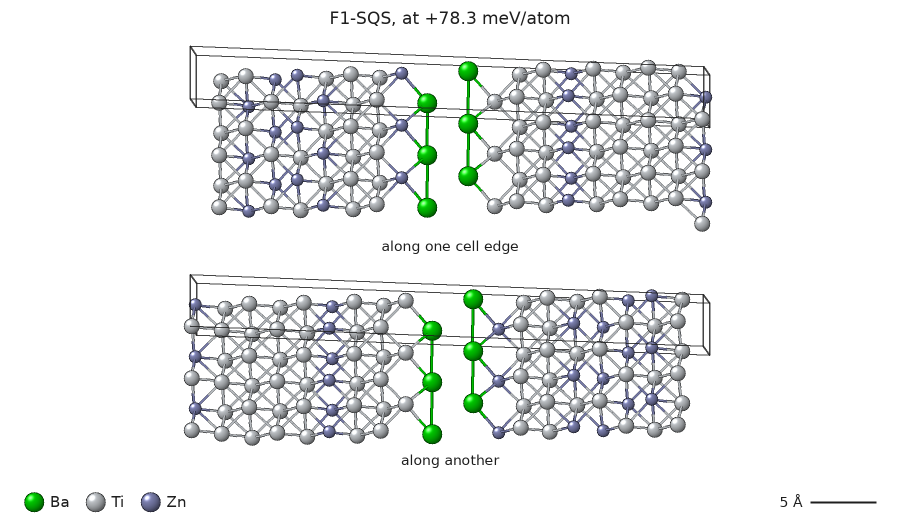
F1-SQS, at +78.3 meV/atom, seen along one cell edge (above) and along another (below), with its smallest cell outlined.

## Framework F2

Framework F2 was taken from state S18. In its cell of 34 atoms, Ti and Zn share sites, which gives 10518300 arrangements. With the shared sites taken as alike it has space group Cmcm, and 8 symmetry operations map the cell on itself. 1388 distinct ones were relaxed. A lattice cluster expansion proposed most of them, by importance sampling, but every energy is the potential's own. In 1 the atoms left the framework as they relaxed.

At 300 K, kT = 0.02585 eV. For F2, the 10 largest terms g exp(−ΔE/kT), with ΔE in eV for the cell of 34 atoms above its lowest ordering, and g the number of arrangements that an ordering stands for:
2 × exp(−0.0000/0.02585) = 2
2 × exp(−0.0150/0.02585) = 1.121
2 × exp(−0.0195/0.02585) = 0.9413
2 × exp(−0.0297/0.02585) = 0.6344
2 × exp(−0.0355/0.02585) = 0.5067
2 × exp(−0.0371/0.02585) = 0.4769
2 × exp(−0.0388/0.02585) = 0.446
2 × exp(−0.0475/0.02585) = 0.3185
2 × exp(−0.0534/0.02585) = 0.2537
3.838 × exp(−0.0837/0.02585) = 0.1506
The other 1378 orderings add 0.7853.
Z = 7.635, so F = −kT ln Z = -0.0525 eV for the cell, or -1.55 meV/atom. The mean ΔE is 0.0315 eV, so S = ln Z + ⟨ΔE⟩/kT = 2.033 + 1.218 = 3.250 k for the cell, against ln 10518300 = 16.169 k for a random arrangement.

At 900 K, kT = 0.07756 eV. For F2, the 10 largest terms g exp(−ΔE/kT), with ΔE in eV for the cell of 34 atoms above its lowest ordering, and g the number of arrangements that an ordering stands for:
137.5 × exp(−0.3090/0.07756) = 2.559
421.5 × exp(−0.3963/0.07756) = 2.544
475 × exp(−0.4102/0.07756) = 2.396
2 × exp(−0.0000/0.07756) = 2
2 × exp(−0.0150/0.07756) = 1.649
2 × exp(−0.0195/0.07756) = 1.556
2 × exp(−0.0297/0.07756) = 1.364
3.838 × exp(−0.0837/0.07756) = 1.304
58.34 × exp(−0.2955/0.07756) = 1.292
3.749 × exp(−0.0835/0.07756) = 1.277
The other 1378 orderings add 74.46.
Z = 92.4, so F = −kT ln Z = -0.3510 eV for the cell, or -10.32 meV/atom. The mean ΔE is 0.3058 eV, so S = ln Z + ⟨ΔE⟩/kT = 4.526 + 3.943 = 8.469 k for the cell, against ln 10518300 = 16.169 k for a random arrangement.

For F2 against temperature: the mean energy and the free energy of the arrangements (meV/atom above the lowest state, without vibrations), their entropy and heat capacity (k per atom), the lowest ordering's share, and the Warren–Cowley parameters of nearest shared sites (Ti-Zn), which are negative where unlike neighbours are commoner than by chance. Where the atoms' sizes differ much, that shell can miss the longer bonds, and since the parameters are normalised by the overall composition they can then pass their usual bounds. An ordering's symmetry copies count as arrangements here. A random arrangement's entropy is 0.476 k per atom.
100 K: E +3.8, F +3.4, S 0.048, C 0.041, lowest 73%, α 0.17
200 K: E +4.1, F +2.8, S 0.076, C 0.039, lowest 41%, α 0.17; 2.2% rests on samples worth 3 independent ones
300 K: E +4.5, F +2.1, S 0.096, C 0.061, lowest 26%, α 0.16; 6.9% rests on samples worth 5 independent ones
450 K: E +5.6, F +0.6, S 0.129, C 0.107, lowest 15%, α 0.14; 16% rests on samples worth 10 independent ones
600 K: E +7.4, F -1.3, S 0.168, C 0.170, lowest 8.0%, α 0.11; 31% rests on samples worth 30 independent ones
750 K: E +9.9, F -3.7, S 0.211, C 0.209, lowest 4.2%, α 0.09; 49% rests on samples worth 59 independent ones
900 K: E +12.6, F -6.7, S 0.249, C 0.205, lowest 2.2%, α 0.07; 65% rests on samples worth 82 independent ones
1050 K: E +15.1, F -10.1, S 0.279, C 0.179, lowest 1.1%, α 0.05; 77% rests on samples worth 102 independent ones
1200 K: E +17.2, F -13.9, S 0.301, C 0.151, lowest 0.6%, α 0.04; 84% rests on samples worth 123 independent ones
1500 K: E +20.5, F -22.1, S 0.330, C 0.107, lowest 0.2%, α 0.04; 92% rests on samples worth 160 independent ones
1800 K: E +22.9, F -30.8, S 0.347, C 0.081, lowest 0.1%, α 0.03; 95% rests on samples worth 183 independent ones

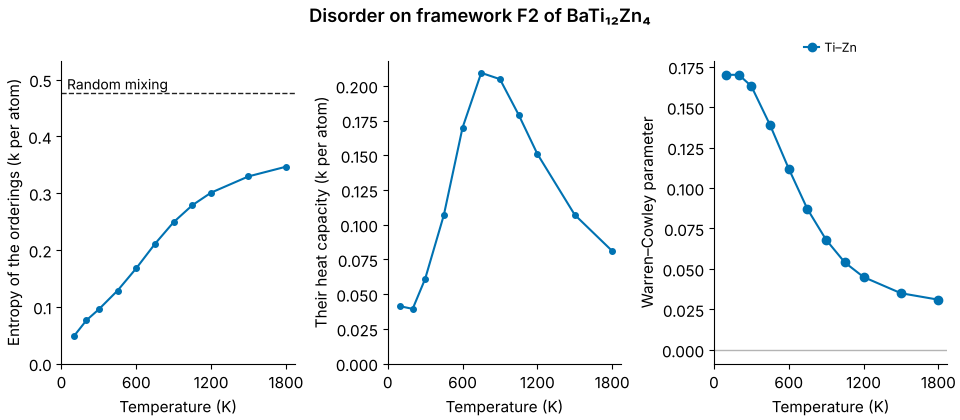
The orderings of framework F2 in equilibrium, without vibrations. Their entropy is 0.096 k per atom at 300 K and 0.249 at 900 K, against 0.476 for random mixing. A negative Warren–Cowley parameter means that unlike neighbours are commoner than by chance.

The lowest ordering of F2:
P1; a 4.173, b 4.185, c 37.598, α 90.0, β 93.1, γ 90.0
Ba 0.221 0.001 0.447
Ba 0.278 0.499 0.551
Ti 0.396 0.499 0.790
Ti 0.476 0.000 0.952
Ti 0.003 0.000 0.006
Ti 0.077 0.501 0.156
Ti 0.103 0.001 0.208
Ti 0.176 0.501 0.355
Ti 0.348 0.499 0.694
Ti 0.422 0.000 0.843
Ti 0.449 0.500 0.898
Ti 0.029 0.500 0.059
Ti 0.151 0.001 0.305
Ti 0.323 0.999 0.643
Ti 0.896 0.999 0.791
Ti 0.976 0.500 0.952
Ti 0.503 0.500 0.006
Ti 0.577 0.001 0.156
Ti 0.603 0.501 0.208
Ti 0.676 0.001 0.355
Ti 0.848 0.999 0.694
Ti 0.922 0.500 0.843
Ti 0.949 0.000 0.898
Ti 0.529 0.001 0.059
Ti 0.651 0.501 0.304
Ti 0.823 0.499 0.643
Zn 0.373 0.999 0.742
Zn 0.127 0.501 0.256
Zn 0.053 0.000 0.107
Zn 0.700 0.502 0.404
Zn 0.872 0.499 0.742
Zn 0.627 0.001 0.256
Zn 0.553 0.501 0.107
Zn 0.799 0.999 0.594
Ba has 14 neighbours at 3.36–4.44 Å; Ti has 10 or 12 neighbours at 2.76–2.96 Å; Zn has 8 neighbours at 2.76–3.37 Å (uncounted ones from 2.95, among them Zn).
Volume 19.28 Å³/atom. Energy +3.6 meV/atom.

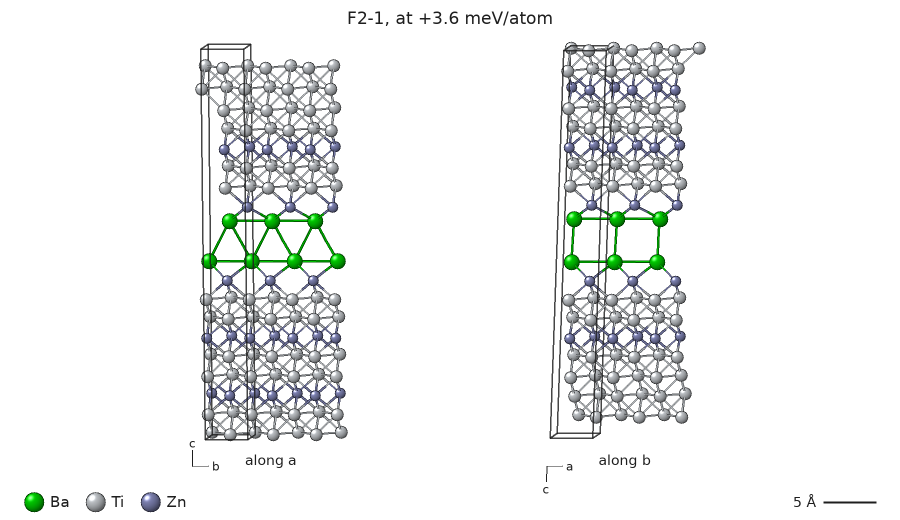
F2-1, at +3.6 meV/atom, seen along a (left) and along b (right), with its conventional cell outlined.

The special quasirandom structure of F2, relaxed:
P1; a 4.021, b 4.030, c 39.781, α 92.8, β 90.0, γ 90.0
Ba 0.998 0.780 0.548
Ba 0.500 0.716 0.453
Ti 0.500 0.598 0.204
Ti 0.000 0.523 0.051
Ti 0.998 0.900 0.799
Ti 0.498 0.823 0.640
Ti 0.500 0.648 0.306
Ti 0.000 0.572 0.151
Ti 0.499 0.971 0.945
Ti 0.498 0.875 0.747
Ti 0.999 0.946 0.894
Ti 0.998 0.848 0.691
Ti 0.000 0.673 0.359
Ti 0.000 0.097 0.202
Ti 0.500 0.022 0.049
Ti 0.500 0.497 0.998
Ti 0.499 0.400 0.799
Ti 0.998 0.323 0.641
Ti 0.000 0.148 0.307
Ti 0.500 0.123 0.254
Ti 0.000 0.048 0.101
Ti 0.999 0.471 0.945
Ti 0.998 0.375 0.747
Ti 0.498 0.348 0.692
Ti 0.000 0.195 0.407
Ti 0.500 0.173 0.359
Zn 0.000 0.997 0.997
Zn 0.499 0.924 0.848
Zn 0.000 0.623 0.254
Zn 0.500 0.547 0.101
Zn 0.999 0.424 0.848
Zn 0.498 0.300 0.592
Zn 0.500 0.073 0.152
Zn 0.499 0.447 0.895
Ba has 10 or 14 neighbours at 3.33–4.31 Å (uncounted ones from 4.23); Ti has 8 to 12 neighbours at 2.71–3.37 Å; Zn has 8 or 12 neighbours at 2.71–3.34 Å (uncounted ones from 2.85).
Volume 18.94 Å³/atom. Energy +69.7 meV/atom.

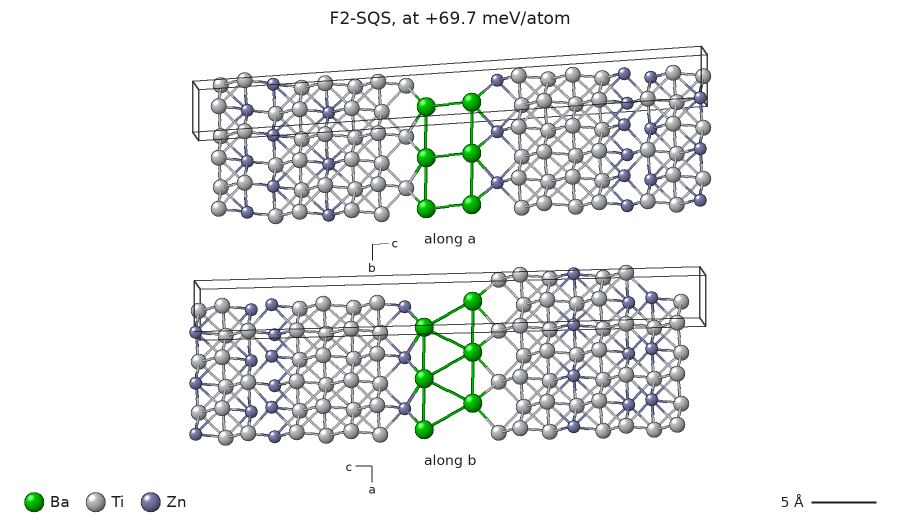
F2-SQS, at +69.7 meV/atom, seen along a (above) and along b (below), with its conventional cell outlined.

## Framework F3

Framework F3 was taken from state S127. In its cell of 34 atoms, Ti and Zn share sites, which gives 10518300 arrangements. With the shared sites taken as alike it has space group I4/mmm, and 16 symmetry operations map the cell on itself. 1363 distinct ones were relaxed. A lattice cluster expansion proposed most of them, by importance sampling, but every energy is the potential's own.

At 300 K, kT = 0.02585 eV. For F3, the 10 largest terms g exp(−ΔE/kT), with ΔE in eV for the cell of 34 atoms above its lowest ordering, and g the number of arrangements that an ordering stands for:
2 × exp(−0.0000/0.02585) = 2
3.117 × exp(−0.0237/0.02585) = 1.246
3.255 × exp(−0.0292/0.02585) = 1.05
2 × exp(−0.0177/0.02585) = 1.008
2 × exp(−0.0346/0.02585) = 0.5243
2 × exp(−0.0368/0.02585) = 0.4826
2 × exp(−0.0443/0.02585) = 0.3604
2 × exp(−0.0471/0.02585) = 0.3231
2 × exp(−0.0509/0.02585) = 0.2789
2 × exp(−0.0801/0.02585) = 0.09011
The other 1353 orderings add 0.6598.
Z = 8.024, so F = −kT ln Z = -0.0538 eV for the cell, or -1.58 meV/atom. The mean ΔE is 0.0316 eV, so S = ln Z + ⟨ΔE⟩/kT = 2.082 + 1.223 = 3.306 k for the cell, against ln 10518300 = 16.169 k for a random arrangement.

At 900 K, kT = 0.07756 eV. For F3, the 10 largest terms g exp(−ΔE/kT), with ΔE in eV for the cell of 34 atoms above its lowest ordering, and g the number of arrangements that an ordering stands for:
98.27 × exp(−0.2876/0.07756) = 2.409
3.117 × exp(−0.0237/0.07756) = 2.296
3.255 × exp(−0.0292/0.07756) = 2.233
2 × exp(−0.0000/0.07756) = 2
447 × exp(−0.4348/0.07756) = 1.643
2 × exp(−0.0177/0.07756) = 1.592
2 × exp(−0.0346/0.07756) = 1.28
2 × exp(−0.0368/0.07756) = 1.245
67.8 × exp(−0.3105/0.07756) = 1.238
9.762 × exp(−0.1640/0.07756) = 1.177
The other 1353 orderings add 80.08.
Z = 97.19, so F = −kT ln Z = -0.3549 eV for the cell, or -10.44 meV/atom. The mean ΔE is 0.3055 eV, so S = ln Z + ⟨ΔE⟩/kT = 4.577 + 3.939 = 8.515 k for the cell, against ln 10518300 = 16.169 k for a random arrangement.

For F3 against temperature: the mean energy and the free energy of the arrangements (meV/atom above the lowest state, without vibrations), their entropy and heat capacity (k per atom), the lowest ordering's share, and the Warren–Cowley parameters of nearest shared sites (Ti-Zn), which are negative where unlike neighbours are commoner than by chance. Where the atoms' sizes differ much, that shell can miss the longer bonds, and since the parameters are normalised by the overall composition they can then pass their usual bounds. An ordering's symmetry copies count as arrangements here. A random arrangement's entropy is 0.476 k per atom.
100 K: E +6.6, F +6.1, S 0.049, C 0.049, lowest 75%, α 0.17; 12% rests on samples worth 2 independent ones
200 K: E +6.9, F +5.6, S 0.079, C 0.037, lowest 39%, α 0.17; 27% rests on samples worth 2 independent ones
300 K: E +7.3, F +4.8, S 0.097, C 0.057, lowest 25%, α 0.16; 29% rests on samples worth 2 independent ones
450 K: E +8.4, F +3.3, S 0.130, C 0.108, lowest 14%, α 0.14; 29% rests on samples worth 3 independent ones
600 K: E +10.2, F +1.4, S 0.170, C 0.172, lowest 7.6%, α 0.11; 35% rests on samples worth 10 independent ones
750 K: E +12.7, F -1.1, S 0.213, C 0.208, lowest 4.0%, α 0.09; 49% rests on samples worth 40 independent ones
900 K: E +15.4, F -4.1, S 0.250, C 0.202, lowest 2.1%, α 0.07; 63% rests on samples worth 86 independent ones
1050 K: E +17.8, F -7.5, S 0.280, C 0.178, lowest 1.1%, α 0.05; 75% rests on samples worth 122 independent ones
1200 K: E +20.0, F -11.3, S 0.302, C 0.152, lowest 0.6%, α 0.04; 82% rests on samples worth 145 independent ones
1500 K: E +23.3, F -19.5, S 0.331, C 0.112, lowest 0.2%, α 0.03; 90% rests on samples worth 168 independent ones
1800 K: E +25.9, F -28.3, S 0.349, C 0.086, lowest 0.1%, α 0.03; 94% rests on samples worth 175 independent ones

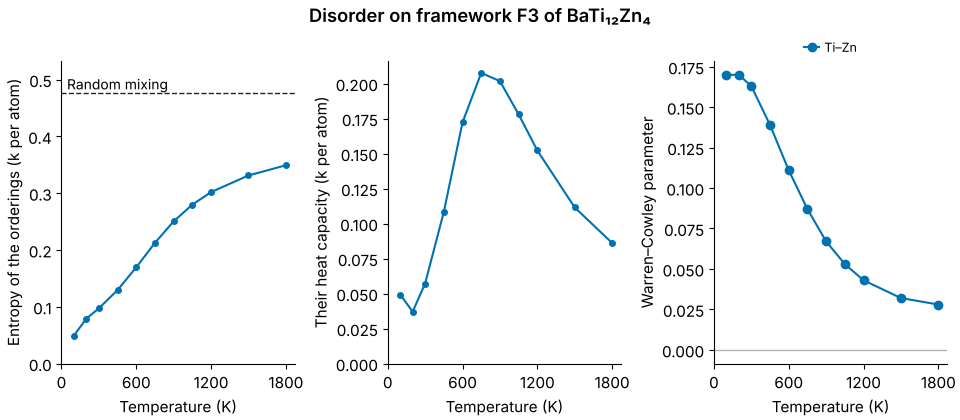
The orderings of framework F3 in equilibrium, without vibrations. Their entropy is 0.097 k per atom at 300 K and 0.250 at 900 K, against 0.476 for random mixing. A negative Warren–Cowley parameter means that unlike neighbours are commoner than by chance.

The lowest ordering of F3:
P1; a 4.180, b 4.180, c 37.916, α 93.1, β 93.1, γ 90.0
Ba 0.538 0.536 0.081
Ba 0.599 0.596 0.192
Ti 0.717 0.713 0.430
Ti 0.290 0.786 0.577
Ti 0.316 0.312 0.629
Ti 0.896 0.393 0.791
Ti 0.421 0.419 0.844
Ti 0.994 0.491 0.990
Ti 0.669 0.665 0.334
Ti 0.242 0.738 0.481
Ti 0.842 0.339 0.684
Ti 0.369 0.366 0.737
Ti 0.469 0.466 0.939
Ti 0.144 0.641 0.283
Ti 0.217 0.213 0.430
Ti 0.790 0.286 0.577
Ti 0.815 0.812 0.629
Ti 0.396 0.892 0.791
Ti 0.921 0.919 0.844
Ti 0.494 0.991 0.990
Ti 0.169 0.166 0.334
Ti 0.742 0.238 0.481
Ti 0.342 0.839 0.684
Ti 0.869 0.866 0.737
Ti 0.969 0.966 0.939
Ti 0.644 0.140 0.283
Zn 0.193 0.690 0.382
Zn 0.766 0.763 0.529
Zn 0.945 0.442 0.891
Zn 0.017 0.014 0.038
Zn 0.693 0.189 0.382
Zn 0.266 0.262 0.529
Zn 0.445 0.942 0.891
Zn 0.120 0.117 0.235
Ba has 13 neighbours at 3.37–4.20 Å; Ti has 10 or 12 neighbours at 2.76–2.96 Å; Zn has 8 neighbours at 2.76–3.37 Å (uncounted ones from 2.95, among them Zn).
Volume 19.43 Å³/atom. Energy +6.4 meV/atom.

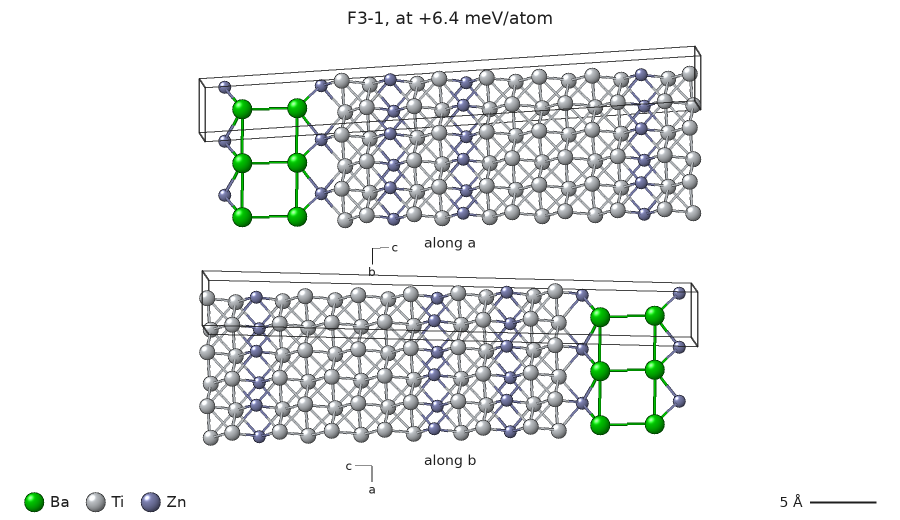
F3-1, at +6.4 meV/atom, seen along a (above) and along b (below), with its conventional cell outlined.

The special quasirandom structure of F3, relaxed:
P1; a 4.011, b 4.033, c 40.276, α 92.8, β 92.8, γ 90.0
Ba 0.542 0.538 0.085
Ba 0.599 0.596 0.189
Ti 0.291 0.790 0.582
Ti 0.316 0.315 0.633
Ti 0.892 0.390 0.785
Ti 0.418 0.416 0.837
Ti 0.997 0.493 0.994
Ti 0.669 0.667 0.334
Ti 0.240 0.738 0.478
Ti 0.766 0.764 0.530
Ti 0.843 0.341 0.686
Ti 0.945 0.442 0.890
Ti 0.472 0.468 0.944
Ti 0.144 0.641 0.283
Ti 0.215 0.213 0.428
Ti 0.791 0.290 0.581
Ti 0.917 0.915 0.835
Ti 0.497 0.993 0.994
Ti 0.169 0.166 0.333
Ti 0.740 0.239 0.478
Ti 0.342 0.840 0.683
Ti 0.444 0.941 0.889
Ti 0.868 0.866 0.736
Ti 0.971 0.968 0.943
Ti 0.121 0.118 0.235
Ti 0.644 0.141 0.283
Zn 0.716 0.714 0.429
Zn 0.193 0.691 0.383
Zn 0.367 0.366 0.735
Zn 0.020 0.017 0.042
Zn 0.816 0.815 0.633
Zn 0.392 0.890 0.785
Zn 0.693 0.191 0.383
Zn 0.266 0.264 0.530
Ba has 9 or 13 neighbours at 3.34–4.19 Å (uncounted ones from 4.26); Ti has 8 to 12 neighbours at 2.71–3.38 Å; Zn has 8 or 12 neighbours at 2.71–3.34 Å (uncounted ones from 2.84).
Volume 19.11 Å³/atom. Energy +73.4 meV/atom.

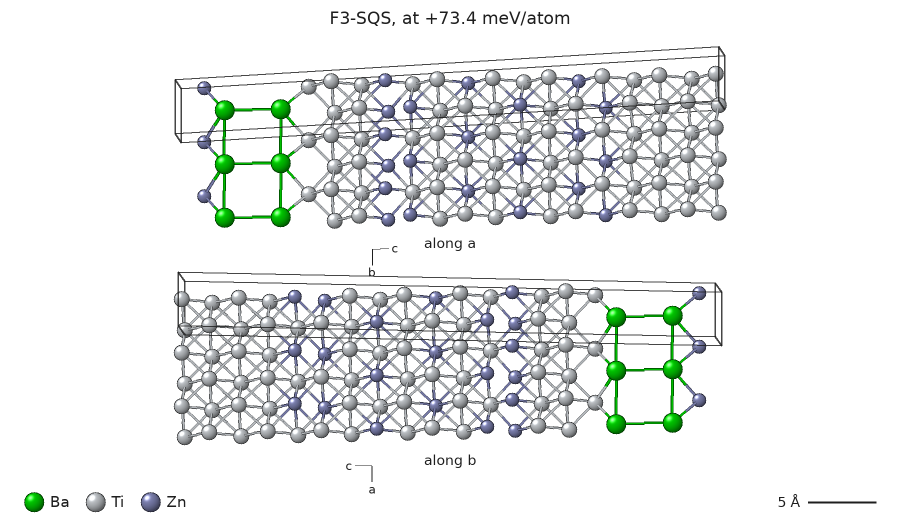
F3-SQS, at +73.4 meV/atom, seen along a (above) and along b (below), with its conventional cell outlined.

## Competing phases

77 phases of these elements were relaxed in the same potential. They are known or predicted structures, some with an element swapped. The lowest mixture of them with the composition BaTi12Zn4, by shares of the atoms, with formation energies in eV per atom:
0.0588 of Ba (Im-3m), 0.0000
0.7059 of Ti2Zn (I4/mmm), -0.1753
0.2353 of Ti (P63/mmc), 0.0000
The mixture's formation energy is -0.1237 and that of the lowest state of BaTi12Zn4 is -0.0686 eV per atom, so the crystal lies 55.2 meV/atom above the mixture at 0 K, without zero-point energy. At 0 K in this potential, BaTi12Zn4 is unstable against decomposition into Ba, Ti2Zn and Ti. A competing phase that the list lacks would raise that height.

Other phases, with the space group that each started in, its formation energy in eV per atom and its height in meV per atom above that mixture's plane:
Ti (P6/mmm) 0.010, +10
Ti5Zn3 (P4/mmm) -0.185, +12
Ba (Fm-3m) 0.013, +12
Ti3Zn2 (I4/mmm) -0.191, +19
Ti4Zn (I4/mmm) -0.078, +27
Ba2Zn (I4/mmm) -0.147, +29
Ti3Zn (Pm-3m) -0.097, +35
Ba5Zn (P4/mmm) -0.052, +35
Ti3Zn (I4/mmm) -0.095, +36
Ba4Zn (I4/mmm) -0.068, +37
Ba3Zn (P4/mmm) -0.094, +38
Ti3Zn (Pm-3n) -0.090, +41
Ti7Zn (I4/mmm) -0.024, +41
Ti8Zn (I4/mmm) -0.016, +42
Ba5Zn3 (P4/mmm) -0.154, +43
Ti5Zn2 (C2/m) -0.104, +46
TiZn (Pm-3m) -0.209, +54
Ti5Zn (P-62m) -0.033, +55
Ti (Fm-3m) 0.056, +56
Ti4Zn3 (P6/mmm) -0.163, +62
Ti7Zn3 (C2/m) -0.095, +63
TiZn (P4/mmm) -0.200, +63
Ba3Zn2 (P4/mmm) -0.146, +65
Ba5Zn2 (C2/c) -0.077, +73
BaZn (Pm-3m) -0.185, +78
Ba5Zn3 (I4/mcm) -0.115, +82
BaZn (P63/mmc) -0.170, +92
Ba3Zn (Imm2) -0.037, +94
Ti6Zn7 (R-3m) -0.189, +95
BaZn (Cmcm) -0.167, +96
BaZn (Pnma) -0.167, +96
TiZn (P4/nmm) -0.165, +98
Ba5Zn4 (C2/m) -0.130, +104
Ba4Zn3 (R-3m) -0.118, +107
Ba5Zn6 (Cmmm) -0.174, +113
Ba2Zn3 (Immm) -0.196, +119
Ti3Zn4 (R-3) -0.176, +124
Ti2Zn3 (I4/mmm) -0.191, +124
Ba3Zn4 (Cmcm) -0.169, +131
BaZn2 (C2/c) -0.212, +139
BaZn2 (Imma) -0.212, +139
TiZn2 (P63/mmc) -0.210, +140
TiZn2 (P63/mmc) -0.209, +142
BaZn2 (P6/mmm) -0.207, +144
TiZn2 (Fd-3m) -0.206, +144
BaZn2 (P63/mmc) -0.187, +163
Ba3Zn8 (Immm) -0.204, +179
TiZn3 (Pm-3m) -0.207, +188
BaZn3 (Pmmn) -0.202, +193
TiZn3 (P63/mmc) -0.197, +198
BaZn5 (Cmcm) -0.238, +200
BaZn5 (Pnma) -0.237, +201
BaZn4 (I4/mmm) -0.197, +224
BaZn3 (P63/mmc) -0.155, +239
Ba3Zn11 (Immm) -0.171, +242
BaZn5 (P6/mmm) -0.191, +248
TiZn3 (R-3m) -0.127, +267
TiZn4 (Imma) -0.150, +271
BaZn11 (I41/amd) -0.186, +296
BaZn13 (Fm-3c) -0.190, +298
Ba2Zn17 (R-3m) -0.165, +305
TiZn5 (Cmmm) -0.130, +308
TiZn6 (R-3m) -0.086, +364
Ti5Zn39 (C2/m) -0.094, +372
Ti2Zn17 (R-3m) -0.045, +425
Ti2Zn17 (P63/mmc) -0.044, +426
TiZn16 (Cmcm) -0.055, +440
TiZn12 (I4/mmm) -0.043, +443
TiZn15 (P-6m2) -0.028, +465
Zn (P63/mmc) 0.000, +526
Zn (R-3m) 0.007, +532
Zn (Fm-3m) 0.024, +550

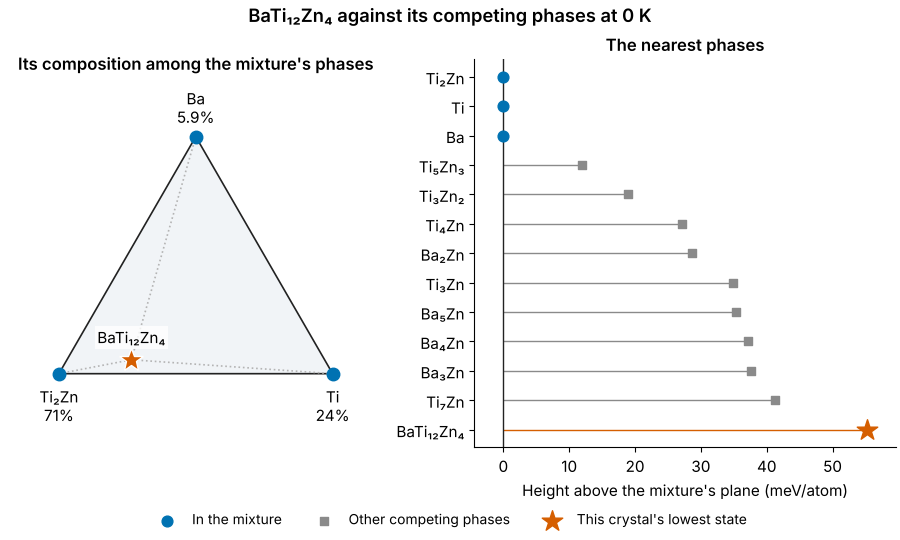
At 0 K the lowest state of BaTi12Zn4 lies 55.2 meV/atom above the lowest mixture of the competing phases that were tried, which by shares of the atoms is 71% Ti2Zn, 24% Ti and 5.9% Ba. On the right, the lowest form of each nearby phase is set against a plane through the mixture's energies.

## The polymorphs against temperature

A polymorph is one ordered structure, or one framework with all its orderings, and states of nearly the same structure count as one. Its free energy is its static energy, with the free energy of its own orderings if it has any, plus harmonic vibrations, which for a framework are interpolated between those of up to three orderings. The symmetry copies of a framework's lowest ordering don't count as entropy in it. Polymorphs don't mix: at each temperature the crystal takes the one of lowest free energy. The harmonic estimate flatters floppy frameworks, above all when hot, and knows nothing of melting. Orderings are worked out for only a few frameworks at most, so any other polymorph has no entropy of mixing, and its free energy is an upper bound.

In this potential, at 100, 200, 300, 450, 600, 750 and 900 K BaTi12Zn4 is unstable, and would split into Ba, Ti and Ti2Zn. The products are the lowest mixture of the competing phases at each temperature, as ordered harmonic solids or ideal gases at 1 bar. There are no liquids, so a temperature at which a gas appears is rough. They form no solid solutions, which flatters a hot crystal. Nothing here says how fast it would split.

